# Compression and biaxial strain: Au5I4Cl, polymorph F1

The nominal charges in Au5I4Cl are Au +1, I -1 and Cl -1.

## Compression and biaxial strain of Au5I4Cl, polymorph F1

The elastic constants hold for small strains. These calculations go further, to see how the crystal stiffens under pressure, which of its bonds give way, and what it would cost to hold it to a substrate. They also follow its gap.

This polymorph has several orderings, and the values are for one of them: F1-219, 40 atoms in P1, standing for 35% of the weight at 300 K.

### The set-up

The settings and the unstrained structure are those of the elastic constants: VASP with plane waves up to 600 eV and r²SCAN+rVV10, in a cell of 40 atoms with a 2×2×2 k-mesh. There is no spin polarisation or spin–orbit coupling. Normal stresses first have the finite basis's offset taken off, which the strained cells put at 0.056 GPa, with tension positive, times the unstrained volume over the cell's own. The unstrained cell keeps a stress of -0.005 -0.007 -0.008 0.001 -0.003 0.000 GPa, with tension positive and in the order xx, yy, zz, yz, xz, xy. All pressures, stresses and energies here are counted from the unstrained cell's. A gap is the least over the k-mesh and the two k-points at which an earlier k-mesh had its band edges, so an edge that moved elsewhere, or to another k-point that was equivalent before the strain, would be missed. The k-points are in the calculated cell's reciprocal vectors. A relaxation starts from a guess in the open learned potential PET-OMat, as far as that stays near the start, and DFT takes it to forces under 10 meV/Å, or 20 after eight points. One that doesn't get there may end by repeating its best geometry. For each point the listings have VASP's last cycle, its energy in eV and its stress, and then the largest force. The stress is in kbar, in the order xx, yy, zz, xy, yz, zx, and is positive in compression, so a tenth of the mean of the first three is a pressure in GPa. The unstrained cell's last point was:

```
DAV:  14    -0.140450396707E+04    0.88767E-09   -0.47063E-09  2464   0.701E-04
   1 F= -.14045040E+04 E0= -.14045040E+04  d E =-.339908E-78
  in kB      -0.50400    -0.48977    -0.47494     0.00141    -0.01161     0.02571
```

The levels, in eV, are:

```
on the mesh  k = 0.0000 0.0000 0.0000  highest filled 3.4912  lowest empty 5.4126
on the mesh  k = 0.5000 0.0000 0.0000  highest filled 3.1036  lowest empty 5.2021
at an edge   k = 0.0000 0.0000 0.0000  highest filled 3.4911  lowest empty 5.4126
at an edge   k = 0.3333 0.0000 0.0000  highest filled 3.2349  lowest empty 5.2495
```

The gap is 5.2021 − 3.4912 = 1.7109 eV.

### Under pressure

At each pressure the cell and the atoms relax to the least enthalpy, E + PV. The cell keeps its atoms and whatever symmetry it has, so a transition that needs a larger or less symmetric one would not show. Space groups are those found within 0.01 Å.

At a target of 0.50 GPa the points were:

```
point 1
DAV:   9    -0.140444954483E+04    0.41528E-06   -0.14645E-05  5120   0.314E-02
   1 F= -.14044495E+04 E0= -.14044495E+04  d E =-.223875E-25
  in kB       4.22803     4.28985     3.97874     0.01095    -0.00982     0.01655
  largest force 18.6 meV/Å
point 2
DAV:  10    -0.140444967471E+04   -0.52679E-06   -0.46308E-06  3088   0.117E-02
   1 F= -.14044497E+04 E0= -.14044497E+04  d E =-.199635E-13
  in kB       4.63731     4.65388     4.66961    -0.00257    -0.01542     0.02882
  largest force 6.0 meV/Å
```

The last point's cell, positions and forces are:

```
  volume of cell :     1205.50
      direct lattice vectors                 reciprocal lattice vectors
     9.410473687 -0.006501240 -0.010414390     0.106231696 -0.000287518 -0.029531586
     0.027123516  9.417600834  0.005880173     0.000057780  0.106192782 -0.014081696
     3.785382321  1.801279292 13.599326580     0.000081327 -0.000046137  0.073516526

 POSITION                                       TOTAL-FORCE (eV/Angst)
 -----------------------------------------------------------------------------------
      1.90502      0.91071      5.36490        -0.000958     -0.000599      0.000726
      9.40959      4.64072     12.16216        -0.000564     -0.000928     -0.004226
      0.97338      7.49541      1.41079         0.002497      0.001197      0.004165
      5.72123      2.76844     12.16268         0.003066      0.003476     -0.003729
     11.43593     10.35050     12.41753        -0.001230     -0.000345     -0.000750
      2.83450      3.68523      8.02675         0.000486      0.000980     -0.000900
      2.87371      3.76927      1.16284        -0.000299      0.000953     -0.000625
      7.64431      8.45230      5.45948         0.000185     -0.000798      0.000121
      7.50818      8.46217     12.41467         0.001019      0.000003     -0.000960
      8.55419      1.84027      8.11043        -0.001417      0.000638     -0.000688
      8.56488      1.79480      1.28060         0.000249     -0.000378      0.000776
      3.76294      6.65879      5.46761        -0.000658      0.000090      0.001485
      3.77878      6.46185     12.37262        -0.000321     -0.000179     -0.000284
      4.74187      9.40209      8.13203         0.000596     -0.000525      0.000078
      4.63729      9.45871      1.25872        -0.000092     -0.000092      0.000732
      9.47136      4.60091      5.50469        -0.000535     -0.000326      0.001103
     10.37907      7.47681      8.15507         0.000282     -0.001142     -0.000054
      5.62046      2.77454      5.51914        -0.000460     -0.000845      0.000401
      6.60414      5.57932      8.12984        -0.000298     -0.000347     -0.000773
      6.65035      5.62181      1.20895        -0.000082     -0.000205      0.000013
      1.46438      4.20786      3.33283        -0.001062      0.000543      0.000531
      9.94225      1.36011      3.43754         0.000253      0.000214      0.001345
     11.81540      2.32045     10.23317         0.000990      0.001428      0.000444
      8.98802      3.25525     10.25696        -0.000025     -0.002038     -0.001364
      7.08684      2.32815      3.38580        -0.001513     -0.000647     -0.000663
      6.15299      8.92904      3.34091         0.000551     -0.001080     -0.000240
      8.05414      9.86646     10.27960         0.001071      0.000531     -0.000055
      5.21943      1.38921     10.25882         0.000176     -0.000722     -0.000298
      3.26041      0.46741      3.42807        -0.000476      0.001270      0.001959
      2.35852      7.06291      3.31734         0.001949     -0.000935      0.000508
      4.26333      7.93145     10.25129         0.000863      0.001146      0.000846
     10.86708      8.90207     10.30711        -0.000621     -0.001111      0.000711
      9.01703      7.96123      3.31166        -0.001056     -0.000807      0.000313
      8.06646      5.14150      3.35404         0.000525     -0.001405      0.000571
      9.89951      6.04319     10.27712         0.000115      0.001392     -0.000195
      7.08829      6.99852     10.28731        -0.000537     -0.000719     -0.000371
      5.20116      6.10647      3.33770        -0.001016      0.000161      0.000258
      4.24814      3.27691      3.34679        -0.000602      0.000926      0.000513
      6.15134      4.16174     10.26696        -0.000453      0.001753     -0.001619
      3.30909      5.08395     10.20226        -0.000596     -0.000524      0.000191
 -----------------------------------------------------------------------------------
    total drift:                                0.005067      0.003640     -0.001861
```

The levels, in eV, are:

```
on the mesh  k = 0.0000 0.0000 0.0000  highest filled 3.8035  lowest empty 5.6469
on the mesh  k = 0.5000 0.0000 0.0000  highest filled 3.4206  lowest empty 5.4267
at an edge   k = 0.0000 0.0000 0.0000  highest filled 3.8035  lowest empty 5.6469
at an edge   k = 0.3333 0.0000 0.0000  highest filled 3.5551  lowest empty 5.4764
```

The gap is 5.4267 − 3.8035 = 1.6232 eV.

At a target of 1.00 GPa the points were:

```
point 1
DAV:   9    -0.140431933422E+04    0.16620E-05   -0.94875E-06  3928   0.306E-02
   1 F= -.14043193E+04 E0= -.14043193E+04  d E =-.481523E-18
  in kB       9.09341     9.23486     8.88154     0.01671    -0.01577     0.01685
  largest force 32.1 meV/Å
point 2
DAV:   8    -0.140432481165E+04    0.28960E-06   -0.10244E-05  4008   0.352E-02
   1 F= -.14043248E+04 E0= -.14043248E+04  d E =-.615332E-15
  in kB       9.53737     9.79624    10.05953     0.04060     0.04343     0.01933
  largest force 7.2 meV/Å
point 3
DAV:  10    -0.140434293931E+04    0.98164E-06   -0.22147E-06  2776   0.171E-02
   1 F= -.14043429E+04 E0= -.14043429E+04  d E =-.948916E-14
  in kB       9.90586     9.36462     9.54844    -0.10508    -0.10777     0.05273
  largest force 42.0 meV/Å
point 4
DAV:  11    -0.140433194978E+04   -0.58694E-06   -0.10337E-06  2608   0.838E-03
   1 F= -.14043319E+04 E0= -.14043319E+04  d E =-.112932E-12
  in kB       9.58089     9.45676     9.44233    -0.02672    -0.04329     0.03293
  largest force 6.3 meV/Å
```

The last point's cell, positions and forces are:

```
  volume of cell :     1180.47
      direct lattice vectors                 reciprocal lattice vectors
     9.342779056 -0.004899002 -0.009462191     0.107004232 -0.000300320 -0.029763896
     0.028493064  9.358864213  0.008003855     0.000041641  0.106862601 -0.014212400
     3.759711219  1.793786941 13.498444780     0.000074984 -0.000063574  0.074070172

 POSITION                                       TOTAL-FORCE (eV/Angst)
 -----------------------------------------------------------------------------------
      1.89282      0.90247      5.35942         0.000542     -0.000071     -0.001902
      9.34765      4.61422     12.10771         0.000270      0.000044      0.001971
      0.96652      7.45583      1.36546        -0.000778     -0.000151     -0.000534
      5.67701      2.74721     12.10746        -0.000364     -0.000553      0.000552
     11.35514     10.28827     12.35145        -0.000468     -0.000858      0.004217
      2.81469      3.66292      7.94927         0.000385      0.001837     -0.004012
      2.85954      3.73765      1.12785        -0.000365      0.000921     -0.003812
      7.59264      8.39785      5.43861         0.000434     -0.000447      0.004486
      7.44832      8.41891     12.34618        -0.000243     -0.000295      0.003567
      8.49754      1.83737      8.03356        -0.000409      0.000506     -0.003791
      8.51904      1.78410      1.24823         0.000319      0.000265     -0.003692
      3.73205      6.62139      5.44306        -0.000913      0.000770      0.005768
      3.75676      6.42771     12.30019         0.000115      0.000272      0.004430
      4.70911      9.35161      8.04849         0.000989     -0.000511     -0.003677
      4.60047      9.41113      1.22928         0.000001     -0.000398     -0.002090
      9.40533      4.57975      5.47643        -0.000591      0.000020      0.005975
     10.30359      7.43267      8.07842        -0.000410     -0.001877     -0.004167
      5.58807      2.75888      5.49536         0.000930      0.000212      0.006261
      6.55646      5.54219      8.05840        -0.000468     -0.000112     -0.003752
      6.59696      5.58288      1.17245         0.000120      0.000339     -0.003914
      1.45842      4.18288      3.30006        -0.000747     -0.000103     -0.000664
      9.87147      1.35572      3.42463         0.000403     -0.000107      0.000604
     11.72949      2.30891     10.16182         0.000512      0.000168     -0.000749
      8.92582      3.24003     10.19252        -0.000830     -0.000871      0.000370
      7.04682      2.31481      3.35697        -0.001812      0.000292     -0.000573
      6.11208      8.87346      3.31136         0.000408      0.000016     -0.000041
      7.99539      9.81343     10.20791         0.000291     -0.000807      0.000024
      5.17702      1.37762     10.19142         0.000282      0.000144      0.001121
      3.24175      0.46455      3.41304         0.000235     -0.000429      0.001803
      2.34256      7.02083      3.27952         0.001099      0.000305     -0.000833
      4.23447      7.89203     10.17506        -0.000386     -0.000643      0.000063
     10.78370      8.84432     10.24104         0.000325      0.000252     -0.000385
      8.94743      7.91801      3.27495         0.000220      0.000648     -0.001571
      8.00892      5.11537      3.32029         0.001042     -0.000615      0.000651
      9.83278      6.01323     10.21553        -0.000326      0.000530      0.000644
      7.03872      6.95569     10.21869        -0.000487     -0.000138     -0.000019
      5.15726      6.06918      3.30496         0.001771      0.000533      0.001111
      4.22660      3.25353      3.31690        -0.000148      0.000251     -0.001916
      6.10802      4.13491     10.20594        -0.000276      0.001055     -0.000379
      3.28937      5.05871     10.12553        -0.000673     -0.000394     -0.001144
 -----------------------------------------------------------------------------------
    total drift:                                0.001888     -0.000165     -0.007724
```

The levels, in eV, are:

```
on the mesh  k = 0.0000 0.0000 0.0000  highest filled 4.0454  lowest empty 5.8246
on the mesh  k = 0.5000 0.0000 0.0000  highest filled 3.6685  lowest empty 5.5983
at an edge   k = 0.0000 0.0000 0.0000  highest filled 4.0454  lowest empty 5.8246
at an edge   k = 0.3333 0.0000 0.0000  highest filled 3.8040  lowest empty 5.6495
```

The gap is 5.5983 − 4.0454 = 1.5529 eV.

At a target of 2.00 GPa the points were:

```
point 1
DAV:   9    -0.140391716241E+04    0.11049E-05   -0.73833E-06  3416   0.288E-02
   1 F= -.14039172E+04 E0= -.14039172E+04  d E =-.194801E-17
  in kB      19.19682    19.36812    18.82197    -0.03062     0.00175     0.01868
  largest force 51.8 meV/Å
point 2
DAV:  10    -0.140394899813E+04   -0.18604E-05   -0.11758E-05  4992   0.153E-02
   1 F= -.14039490E+04 E0= -.14039490E+04  d E =-.413384E-13
  in kB      19.54688    19.60953    19.72514    -0.01057    -0.00652     0.02612
  largest force 9.8 meV/Å
point 3
DAV:  11    -0.140395856504E+04   -0.37966E-06   -0.13543E-06  2560   0.969E-03
   1 F= -.14039586E+04 E0= -.14039586E+04  d E =-.431282E-12
  in kB      19.39642    19.39155    19.40277     0.00924    -0.02278     0.02271
  largest force 7.5 meV/Å
```

The last point's cell, positions and forces are:

```
  volume of cell :     1139.87
      direct lattice vectors                 reciprocal lattice vectors
     9.246391700 -0.006204426 -0.007574803     0.108125372 -0.000282448 -0.030193231
     0.026839978  9.256571975  0.009524703     0.000060682  0.108046022 -0.014426433
     3.723192836  1.775951977 13.316560898     0.000061461 -0.000077441  0.075087608

 POSITION                                       TOTAL-FORCE (eV/Angst)
 -----------------------------------------------------------------------------------
      1.87478      0.88807      5.34412         0.000171     -0.000925      0.003719
      9.26086      4.55471     12.00153         0.000003      0.000247      0.000722
      0.95484      7.38749      1.29194         0.000911     -0.001349     -0.002002
      5.61092      2.70414     11.99713         0.001564      0.003241      0.001149
     11.23653     10.17200     12.22646         0.000177     -0.000682      0.002303
      2.78435      3.61977      7.80858         0.000185      0.001175     -0.002786
      2.83706      3.68353      1.07296        -0.000220     -0.000007     -0.002746
      7.51770      8.30030      5.39916         0.000041      0.000287      0.002066
      7.36015      8.33629     12.21615         0.000075      0.000136      0.002447
      8.41756      1.82169      7.89090         0.000686      0.000663     -0.002723
      8.45340      1.76500      1.19802        -0.000044     -0.000199     -0.001906
      3.68406      6.55448      5.39901        -0.000086      0.000037      0.002651
      3.72549      6.36551     12.16552         0.000046      0.000190      0.003139
      4.66006      9.25569      7.89468        -0.000106      0.000109     -0.002546
      4.54623      9.32441      1.18188        -0.000599     -0.000151     -0.001704
      9.30817      4.53984      5.42715        -0.000656      0.000033      0.003469
     10.19332      7.34632      7.94013         0.000062     -0.000895     -0.002924
      5.54149      2.73191      5.45285         0.000103      0.000339      0.003999
      6.48618      5.47403      7.92421        -0.000508     -0.000089     -0.002840
      6.51576      5.51174      1.11470         0.000221     -0.000208     -0.003212
      1.44580      4.14167      3.24478        -0.003134      0.000665      0.002495
      9.77287      1.34458      3.39891        -0.003433      0.001431      0.006492
     11.60734      2.27932     10.02973         0.000748      0.000837     -0.004300
      8.83553      3.20305     10.06875        -0.001160     -0.001615     -0.001291
      6.98788      2.28926      3.30965        -0.005357      0.001085     -0.000172
      6.05004      8.77599      3.26393         0.000900     -0.000080      0.000663
      7.90879      9.70719     10.06840         0.000988     -0.000724     -0.002519
      5.11843      1.35411     10.06022         0.001108      0.000233      0.002857
      3.21677      0.45936      3.38657         0.001911     -0.001241      0.006222
      2.31711      6.94866      3.21688         0.003374     -0.001220     -0.002766
      4.19014      7.81178     10.02855        -0.000079     -0.001672      0.001805
     10.66476      8.73854     10.11446         0.000802      0.000122     -0.005401
      8.84681      7.84008      3.21311         0.000972      0.000065     -0.003061
      7.92269      5.06727      3.26557         0.001070     -0.001712      0.003506
      9.73500      5.94904     10.09940        -0.000175     -0.000084     -0.002331
      6.96647      6.87590     10.08834        -0.000136     -0.001152     -0.002095
      5.09638      6.00382      3.25531         0.003014     -0.000391      0.004512
      4.19264      3.21522      3.26910        -0.002408      0.001095     -0.000620
      6.04542      4.08397     10.08793         0.000163      0.003922     -0.001369
      3.25967      5.00961      9.98546        -0.001196     -0.001516     -0.002901
 -----------------------------------------------------------------------------------
    total drift:                               -0.000840      0.000603      0.001947
```

The levels, in eV, are:

```
on the mesh  k = 0.0000 0.0000 0.0000  highest filled 4.4655  lowest empty 6.1368
on the mesh  k = 0.5000 0.0000 0.0000  highest filled 4.0882  lowest empty 5.9042
at an edge   k = 0.0000 0.0000 0.0000  highest filled 4.4655  lowest empty 6.1369
at an edge   k = 0.3333 0.0000 0.0000  highest filled 4.2347  lowest empty 5.9575
```

The gap is 5.9042 − 4.4655 = 1.4387 eV.

Together, the points are:

| pressure (GPa) | volume (Å³/atom) | energy (meV/atom) | a, b, c (Å) | space group | gap (eV) | Au–Cl (Å) | Au–I (Å) |
| --- | --- | --- | --- | --- | --- | --- | --- |
| 0.000 | 31.000 | 0.00 | 9.4873, 9.4937, 14.3965 | P1 | 1.711 | 2.3953 | 2.6184 |
| 0.516 | 30.138 | 1.36 | 9.4105, 9.4176, 14.2308 | P1 | 1.623 | 2.3985 | 2.6182 |
| 1.001 | 29.512 | 4.30 | 9.3428, 9.3589, 14.1266 | P1 | 1.553 | 2.4008 | 2.6178 |
| 1.994 | 28.497 | 13.64 | 9.2464, 9.2566, 13.9408 | P1 | 1.439 | 2.4033 | 2.6161 |

By 1.99 GPa the crystal's lengths have changed by -2.77% on average, and its mean bond lengths by +0.33% for Au–Cl and -0.09% for Au–I. The columns of bonds follow the same pairs of atoms at every pressure, those that at rest are within 1.2 times an atom's nearest distance and under 1 Å longer than the sum of the covalent radii, or else under 1.1 times that sum, counting only a cation's distances to anions. No kind of bond shortens nearly as much as the cell, so the volume is lost largely by bending or from the spaces between the polyhedra.

The Birch–Murnaghan equation of third order is P = (3K/2)(x⁷ − x⁵)[1 + (3/4)(K′ − 4)(x² − 1)], with x = (V₀/V)^(1/3). With V₀ held at 31.000 Å³/atom, a fit to 4 points gives K = 16.1 ± 0.2 GPa and K′ = 9.54 ± 0.36, where the error bars are the standard errors of the fit. It returns the pressures 0.000 0.520 0.998 1.994 GPa, and misses none by more than 0.004. A single crystal under pressure has the same stress everywhere, so K should equal Reuss's bound from the elastic tensor, which is 16.0 GPa.

The parabola through the three points nearest to zero pressure gives the gap a slope of -182.9 ± 3.1 meV/GPa. Against the logarithm of the volume the slope, which is the gap's deformation potential, is +2.97 ± 0.16 eV. The error bar is the largest change as further points join the fit.

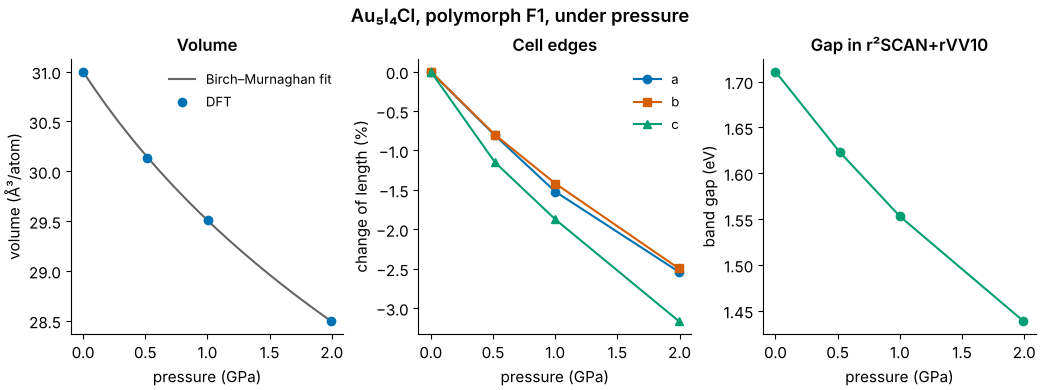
The volume of polymorph F1 against pressure (left), and the change in its cell's edges (middle) and its gap in DFT (right). That is the conventional P1 cell of these runs, whose a, b and c at rest are 9.49, 9.49 and 14.40 Å. At 1.99 GPa the volume is 8.1% smaller than at rest.

### As a strained film

The (0 0 1) planes are the lattice's most widely spaced, with the normal (0.00, 0.00, 1.00), and are the one orientation tried for a film. That plane is stretched or squeezed equally in all directions, as a substrate would hold it, with a positive misfit for a stretch, while the atoms, the thickness and the tilt of the cell's third axis relax. The cell is bulk crystal, with no surface or interface.

At a misfit of -2.0% the points were:

```
point 1
DAV:   9    -0.140441015762E+04    0.54884E-06   -0.10822E-05  4512   0.295E-02
   1 F= -.14044102E+04 E0= -.14044102E+04  d E =-.302586E-30
  in kB       5.54075     5.42976    -1.08729    -0.03856     0.01198     0.00963
  largest force 15.3 meV/Å
point 2
DAV:  10    -0.140441116976E+04   -0.45758E-06   -0.13812E-06  2608   0.125E-02
   1 F= -.14044112E+04 E0= -.14044112E+04  d E =-.887130E-20
  in kB       5.86090     5.74987    -0.57161    -0.04301    -0.00715     0.01637
  largest force 6.2 meV/Å
```

The last point's cell, positions and forces are:

```
  volume of cell :     1215.68
      direct lattice vectors                 reciprocal lattice vectors
     9.297522679 -0.007042218 -0.012557414     0.107516732 -0.000292302 -0.028563588
     0.026174777  9.303777609  0.003315846     0.000063045  0.107487893 -0.013600821
     3.737260884  1.775518229 14.049323480     0.000096085 -0.000025630  0.071155484

 POSITION                                       TOTAL-FORCE (eV/Angst)
 -----------------------------------------------------------------------------------
      1.88275      0.90641      5.47578        -0.000501      0.001260     -0.001513
      9.28050      4.58146     12.49567         0.000343      0.000380     -0.001944
      0.96284      7.39730      1.52878         0.001226      0.000473      0.002033
      5.66491      2.74394     12.49270         0.000206      0.001053     -0.000007
     11.29859     10.24225     12.77530         0.001206     -0.001026     -0.000664
      2.80297      3.64686      8.33172        -0.000487     -0.002914      0.001106
      2.82574      3.75430      1.25667        -0.000679      0.002123      0.000513
      7.55645      8.35956      5.61581         0.001615      0.001027     -0.000549
      7.43667      8.34543     12.77968        -0.001128     -0.000892     -0.002388
      8.42775      1.80503      8.40807         0.003299      0.000557      0.002421
      8.43390      1.76038      1.36301        -0.000474     -0.000356     -0.000558
      3.73207      6.57770      5.62105         0.000429     -0.000811     -0.000580
      3.71868      6.36547     12.74771        -0.000143     -0.000725     -0.004423
      4.68117      9.26644      8.43995        -0.001309      0.001416      0.002422
      4.58237      9.31364      1.33621         0.000533     -0.002080      0.002915
      9.35506      4.52267      5.66511         0.000277     -0.001011      0.000448
     10.26205      7.39118      8.45410         0.001053      0.000531     -0.000549
      5.52620      2.73142      5.66689        -0.001988      0.001309     -0.004354
      6.53069      5.52340      8.41753        -0.000202      0.000117      0.000715
      6.59824      5.56702      1.30079        -0.001607      0.002347      0.005470
      1.43654      4.15778      3.46031        -0.000860     -0.000006     -0.000061
      9.80534      1.34942      3.53771         0.000214      0.000162     -0.001315
     11.66569      2.28636     10.55143         0.000701     -0.000158      0.000344
      8.87078      3.20428     10.57272        -0.000445     -0.002580      0.000759
      6.98277      2.30038      3.50428        -0.000758     -0.000281     -0.001681
      6.08067      8.81572      3.46031        -0.000020     -0.000102     -0.000209
      7.95435      9.72851     10.60575        -0.000547     -0.000889     -0.000599
      5.15138      1.35946     10.58716        -0.000660     -0.003275      0.003181
      3.23130      0.45597      3.52829         0.001064      0.000233      0.001587
      2.34402      6.96798      3.44891         0.002075     -0.000784      0.002648
      4.21253      7.82800     10.60365         0.000405      0.001126      0.000165
     10.74118      8.79901     10.63825        -0.000258     -0.001117      0.000878
      8.90180      7.86572      3.44173        -0.002769     -0.000369      0.000712
      7.96457      5.07627      3.49219        -0.001347     -0.001336      0.002355
      9.78505      5.97681     10.59953         0.000147      0.001808     -0.000909
      7.00621      6.91984     10.61065         0.000254      0.002112     -0.000979
      5.15718      6.02409      3.46278         0.000138      0.000539     -0.000149
      4.19168      3.23857      3.45567         0.002026      0.000341     -0.003044
      6.07844      4.12560     10.57801        -0.000653      0.001049     -0.002733
      3.27131      5.02674     10.53440        -0.000375      0.000752     -0.001466
 -----------------------------------------------------------------------------------
    total drift:                                0.002382      0.003117     -0.002186
```

The levels, in eV, are:

```
on the mesh  k = 0.0000 0.0000 0.0000  highest filled 3.7182  lowest empty 5.5052
on the mesh  k = 0.5000 0.0000 0.0000  highest filled 3.3646  lowest empty 5.2552
at an edge   k = 0.0000 0.0000 0.0000  highest filled 3.7182  lowest empty 5.5051
at an edge   k = 0.3333 0.0000 0.0000  highest filled 3.4817  lowest empty 5.2999
```

The gap is 5.2552 − 3.7182 = 1.5370 eV.

At a misfit of +2.0% the points were:

```
point 1
DAV:   9    -0.140443821829E+04   -0.56210E-06   -0.67017E-06  3600   0.249E-02
   1 F= -.14044382E+04 E0= -.14044382E+04  d E =-.121604E-66
  in kB      -4.55037    -4.46024    -0.27007     0.02431    -0.05247     0.03239
  largest force 14.9 meV/Å
point 2
DAV:  10    -0.140443881963E+04    0.18401E-05   -0.71561E-06  3768   0.135E-02
   1 F= -.14044388E+04 E0= -.14044388E+04  d E =-.255453E-57
  in kB      -4.36458    -4.27653    -0.24821     0.03546     0.01018     0.03495
  largest force 7.8 meV/Å
point 3
DAV:  10    -0.140443894677E+04   -0.29134E-06   -0.62724E-06  3160   0.146E-02
   1 F= -.14044389E+04 E0= -.14044389E+04  d E =-.529749E-56
  in kB      -4.42791    -4.32670    -0.25915     0.03304    -0.00885     0.03191
  largest force 4.1 meV/Å
point 4
DAV:   9    -0.140443898650E+04   -0.13692E-05   -0.43506E-06  2864   0.152E-02
   1 F= -.14044390E+04 E0= -.14044390E+04  d E =-.864784E-56
  in kB      -4.42179    -4.32395    -0.46549     0.03406    -0.01961     0.03113
  largest force 5.4 meV/Å
```

The last point's cell, positions and forces are:

```
  volume of cell :     1261.33
      direct lattice vectors                 reciprocal lattice vectors
     9.677016346 -0.007330809 -0.010797771     0.103304138 -0.000272767 -0.029836878
     0.027245971  9.683523760  0.005807442     0.000062359  0.103276551 -0.014229554
     3.891615571  1.851770172 13.457000696     0.000082863 -0.000044788  0.074292964

 POSITION                                       TOTAL-FORCE (eV/Angst)
 -----------------------------------------------------------------------------------
      1.96343      0.93335      5.28810        -0.000083     -0.000026     -0.000956
      9.67060      4.75309     12.01098        -0.000439     -0.000100     -0.000151
      1.01361      7.69792      1.41962         0.001253     -0.000947      0.000894
      5.88980      2.86333     12.01188         0.000778      0.001470     -0.001952
     11.76458     10.64170     12.27609         0.000442      0.000745      0.000359
      2.91398      3.78410      7.95406         0.000245      0.000559      0.000337
      2.95196      3.87653      1.16199        -0.000674      0.000743      0.001401
      7.85129      8.68574      5.36054        -0.000603     -0.000340      0.000381
      7.72375      8.69828     12.25102        -0.000123     -0.000339     -0.000112
      8.80576      1.89126      8.03197        -0.000213     -0.000660     -0.000387
      8.80477      1.85466      1.30079        -0.000653     -0.000057     -0.000633
      3.86454      6.84413      5.40386         0.000638      0.000011      0.000103
      3.87480      6.64121     12.22546        -0.000339     -0.000971     -0.000251
      4.88179      9.67039      8.09047        -0.000433     -0.000936     -0.000241
      4.77005      9.73285      1.26088         0.000308      0.000311     -0.000028
      9.74457      4.73468      5.43103        -0.000585     -0.000447     -0.000433
     10.66256      7.68220      8.11487         0.000075      0.000619     -0.000034
      5.77789      2.85955      5.44132        -0.000619      0.000174      0.000444
      6.78535      5.73549      8.05304         0.000134      0.000701     -0.000226
      6.82645      5.78171      1.23039         0.000776      0.000052      0.000404
      1.51463      4.32419      3.30340         0.000471     -0.000058     -0.003511
     10.25064      1.38369      3.38834         0.000694     -0.000881      0.001048
     12.16430      2.39806     10.13844         0.000023     -0.001095     -0.001589
      9.24748      3.34605     10.13490        -0.000612      0.000032      0.000912
      7.27795      2.39316      3.35242         0.000343     -0.000639     -0.000220
      6.30931      9.19128      3.30587        -0.000072     -0.000211      0.001036
      8.29312     10.16334     10.17464         0.000102      0.000397     -0.000038
      5.39122      1.46984     10.13626        -0.000444     -0.000611      0.003962
      3.33066      0.49058      3.37440         0.001487      0.000719      0.002182
      2.41651      7.26991      3.30076        -0.000528      0.001740     -0.001569
      4.37281      8.13310     10.13832        -0.000818      0.000536      0.000907
     11.18451      9.17191     10.19750         0.000121      0.001110     -0.001945
      9.30780      8.16744      3.29126        -0.000714     -0.000283     -0.000134
      8.30896      5.27598      3.31341         0.000476     -0.001942     -0.003277
     10.15447      6.17255     10.15597        -0.000895     -0.000854      0.000504
      7.27428      7.18367     10.17823        -0.000727     -0.001067      0.001881
      5.33152      6.29403      3.30631        -0.000442      0.001212     -0.001865
      4.34675      3.38164      3.32227         0.002100      0.000975     -0.002404
      6.32387      4.27300     10.14167        -0.000455     -0.001213      0.005285
      3.38816      5.20408     10.10649         0.000007      0.001571     -0.000081
 -----------------------------------------------------------------------------------
    total drift:                               -0.002677     -0.000430      0.001742
```

The levels, in eV, are:

```
on the mesh  k = 0.0000 0.0000 0.0000  highest filled 3.2886  lowest empty 5.3342
on the mesh  k = 0.5000 0.0000 0.0000  highest filled 2.8718  lowest empty 5.1719
at an edge   k = 0.0000 0.0000 0.0000  highest filled 3.2886  lowest empty 5.3343
at an edge   k = 0.3333 0.0000 0.0000  highest filled 3.0273  lowest empty 5.2201
```

The gap is 5.1719 − 3.2886 = 1.8833 eV.

The stress that the unstrained cell keeps does work on any strain, which would favour one sign. So the strain energy is the energy less V₀ σ₀:ε, where ε is the whole strain of the relaxed cell. Together, the points are:

| misfit (%) | energy (meV/atom) | strain energy (meV/atom) | from the elastic tensor (meV/atom) | mean tension in the plane (GPa) | strain along the normal (%) | space group | gap (eV) |
| --- | --- | --- | --- | --- | --- | --- | --- |
| -2.0 | 2.32 | 2.31 | 1.95 | -0.631 | 2.08 | P1 | 1.537 |
| 0.0 | 0.00 | 0.00 | 0.00 | 0.000 | 0.00 | P1 | 1.711 |
| 2.0 | 1.62 | 1.64 | 1.95 | 0.389 | -2.23 | P1 | 1.883 |

The elastic tensor gives this plane a biaxial modulus M of 25.1 GPa, an energy of M e² per volume, and a strain along the normal of -1.14 e. The strain energies depart from that as the response stops being linear.

A strain can split a band edge or change which band it is, so the gap's slope is given for each side, from the unstrained point and the nearest other. For each 1% by which the misfit rises it is +87 meV when squeezed and +86 meV when stretched.

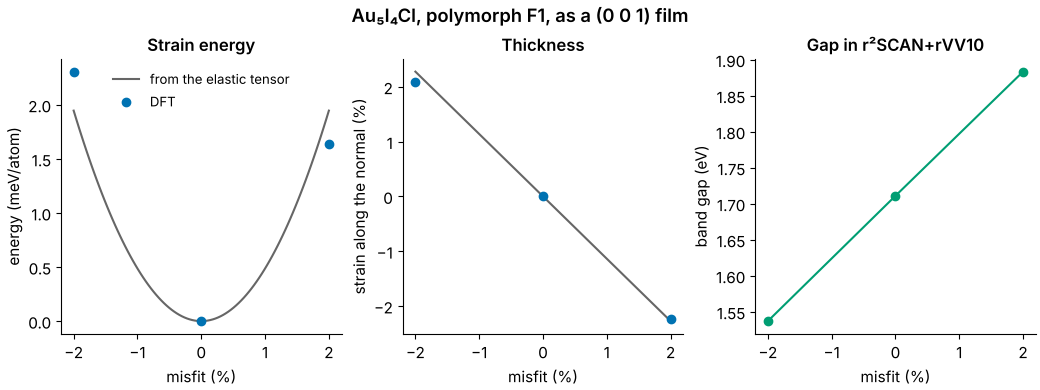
The strain energy of polymorph F1 when its (0 0 1) plane is stretched or squeezed equally in all directions (left), and its strain along the normal (middle) and its gap in DFT (right). The grey lines are what the elastic tensor predicts.

### How far to trust it

The error bars are those of the fits, and leave out the functional's error and the effect of temperature. These runs follow this polymorph alone, in its own cell and symmetry, so they would miss most transitions. These gaps are those of r²SCAN+rVV10, which are usually too small, so their changes mean more than their sizes.
